# Charges and bonding: Eu3LuMg, polymorph F3

Eu3LuMg is treated as an alloy, with no charges.

Values are for ordering F3-1 (Ama2) alone. It stands for 100% of this polymorph's weight at 300 K, which includes any orderings that have no DFT of their own.

Bader's analysis divides space at the surfaces across which the electron density has no gradient, so that each nucleus has a basin. The basins were found in the density of all electrons, rebuilt from the projector-augmented waves, with the weights of Yu and Trinkle in critic2. The smooth valence density was then added up in them, since a grid can't resolve the cusps at the nuclei.

The cell has 30 atoms, and these vectors in Å, which fix the axes x, y and z and all fractional coordinates: a₁ = (-5.5438, 0.0000, 0.0000); a₂ = (0.0000, 5.7618, 0.0000); a₃ = (0.0000, -2.8809, -34.1627). The density is that of r²SCAN+rVV10 in VASP at 600 eV, on a 4×4×1 mesh of k-points, and is tabulated on a grid of 96×100×576 points. A Hubbard U − J of 3.2 eV on the f shell of Eu is added, as calculated in VASP for this composition, chosen within the range tried to match HSE06's moment, and the structure is kept as it was relaxed, without a U and with the relaxation's own spins. That relaxation ended with no gap. The spins are in the lowest collinear order that was found for a cell of 30 atoms, with all parallel.

```
       N       E                     dE             d eps       ncg     rms          rms(c)
DAV:   1    -0.939373706854E+03   -0.93937E+03   -0.78598E-04 22770   0.364E-01    0.948E-02
DAV:   2    -0.939373651703E+03    0.55151E-04   -0.46145E-04 21465   0.125E-01    0.751E-02
DAV:   3    -0.939373673593E+03   -0.21890E-04   -0.41970E-04 18780   0.107E-01    0.104E-01
DAV:   4    -0.939373644040E+03    0.29553E-04   -0.20761E-04 18105   0.604E-02    0.508E-02
DAV:   5    -0.939373650729E+03   -0.66888E-05   -0.68176E-05 15600   0.369E-02
   1 F= -.93937365E+03 E0= -.93930342E+03  d E =-.140469E+00  mag=   144.1636
```

This is critic2's table, with the atoms in order of atomic number. Volumes are in bohr³, each of 0.14818 Å³. The last column has the valence electrons in each basin, and the columns cp, ncp and mult, which label the sites, aren't used. Nor are Pop and Lap, the sums of the whole density and its Laplacian, which the cusps spoil.

```
* Integrated atomic properties
# Integrable properties 1 to 4
# Id   cp   ncp   Name  Z   mult     Volume            Pop             Lap          electrons
  1    1    1      Mg   12  --   2.69054249E+02  1.31846235E+01 -2.11934870E+00  3.04305474E+00
  2    2    2      Mg   12  --   1.98856493E+02  1.25020820E+01 -4.48469078E+00  2.44359585E+00
  3    3    3      Mg   12  --   2.08560588E+02  1.25633692E+01  5.28166891E+00  2.61885079E+00
  4    4    1      Mg   12  --   2.69039083E+02  1.32639882E+01 -1.23330642E+00  3.04292753E+00
  5    5    2      Mg   12  --   2.08717856E+02  1.26544115E+01  2.27839646E-01  2.61672509E+00
  6    6    3      Mg   12  --   2.01375208E+02  1.24171768E+01 -1.39020371E+00  2.48987067E+00
  7    7    4      Eu   63  --   2.26481447E+02  6.03986246E+01  9.12321867E-01  1.64628888E+01
  8    8    5      Eu   63  --   3.11921783E+02  6.24756091E+01  4.33664931E-01  1.71301460E+01
  9    9    6      Eu   63  --   2.83886129E+02  6.20078501E+01 -4.43364122E-01  1.68760901E+01
  10   10   7      Eu   63  --   2.86949217E+02  6.10691234E+01 -1.40929652E+00  1.69134041E+01
  11   11   8      Eu   63  --   2.28316333E+02  6.62467065E+01  3.11071327E+00  1.64751184E+01
  12   12   9      Eu   63  --   2.36867749E+02  1.57124256E+02  1.98980196E+01  1.65474343E+01
  13   13   10     Eu   63  --   3.03387564E+02  7.21584823E+01 -4.99613806E+00  1.70611983E+01
  14   14   11     Eu   63  --   2.33414057E+02  1.65122329E+02 -1.49090734E+01  1.65147427E+01
  15   15   12     Eu   63  --   2.97379331E+02  6.09309675E+01  2.12210104E+01  1.70183713E+01
  16   16   4      Eu   63  --   2.26577718E+02  6.06150434E+01  5.44478738E-01  1.64636783E+01
  17   17   5      Eu   63  --   3.11742941E+02  6.30216170E+01  1.33752967E+00  1.71284742E+01
  18   18   6      Eu   63  --   2.83905385E+02  6.20188265E+01 -7.51442898E-01  1.68762312E+01
  19   19   7      Eu   63  --   2.86414603E+02  6.32107461E+01 -5.59881474E-01  1.69089726E+01
  20   20   8      Eu   63  --   2.28325014E+02  6.77738066E+01  1.24244138E+00  1.64751876E+01
  21   21   9      Eu   63  --   2.36231473E+02  6.16919428E+01  7.69602836E-01  1.65417490E+01
  22   22   10     Eu   63  --   3.03405904E+02  7.24536592E+01 -2.89151289E-01  1.70613452E+01
  23   23   11     Eu   63  --   2.33976438E+02  6.15654703E+01  3.89617716E-01  1.65198222E+01
  24   24   12     Eu   63  --   2.97881361E+02  6.21827051E+01 -6.08492148E-02  1.70224755E+01
  25   25   13     Lu   71  --   1.95334160E+02  7.00567866E+01 -3.57812166E+00  2.48375534E+01
  26   26   14     Lu   71  --   1.94974584E+02  6.98532301E+01 -7.93416436E+00  2.48292503E+01
  27   27   15     Lu   71  --   1.93646429E+02  1.13705925E+02 -1.10264328E+01  2.50232880E+01
  28   28   13     Lu   71  --   1.95095445E+02  6.94593750E+01 -2.44285617E+00  2.48312030E+01
  29   29   14     Lu   71  --   1.95260356E+02  6.92649653E+01 -1.50290697E+00  2.48362551E+01
  30   30   15     Lu   71  --   1.93657909E+02  7.24666401E+01  3.18127156E+00  2.50235405E+01
  31    --   --    ??   --  --   1.05628904E+01  1.83453686E-01  4.15947601E-01  1.83151365E-01
  32    --   --    ??   --  --   7.85218869E+00  1.38423390E-01  1.03495725E+00  1.38295135E-01
  33    --   --    ??   --  --   6.22042985E-01  5.84925782E-03 -5.55792977E-05  5.84835840E-03
  34    --   --    ??   --  --   6.22042985E-01  5.84925782E-03 -5.55792983E-05  5.84835840E-03
  35    --   --    ??   --  --   9.80886718E-01  8.91275983E-03 -1.53259265E-05  8.91556279E-03
  36    --   --    ??   --  --   9.80886717E-01  8.91275982E-03 -1.53259267E-05  8.91556278E-03
  37    --   --    ??   --  --   5.45747251E-01  4.86667418E-03 -2.67725598E-06  4.86852255E-03
  38    --   --    ??   --  --   5.45747251E-01  4.86667418E-03 -2.67725609E-06  4.86852255E-03
  39    --   --    ??   --  --   1.90240991E-01  1.68884567E-03  9.87381736E-07  1.68844269E-03
  40    --   --    ??   --  --   1.90240990E-01  1.68884566E-03  9.87381802E-07  1.68844269E-03
  41    --   --    ??   --  --   1.10373712E-01  9.79383531E-04 -1.20170680E-06  9.79167997E-04
  42    --   --    ??   --  --   1.10373710E-01  9.79383514E-04 -1.20170677E-06  9.79167980E-04
  43    --   --    ??   --  --   4.28758238E-02  3.36403402E-04 -5.69103511E-01  3.36386965E-04
  44    --   --    ??   --  --   2.29201724E-02  1.71367705E-04 -3.00605714E-01  1.71427039E-04
------------------------------------------------------------------------------------------------
  Sum                            7.36401627E+03  1.88382732E+03 -3.29024308E-10  4.67999999E+02
```

critic2 took 10.2 s, reading the grids included, with 16 threads (AMD EPYC).

The basins hold 468.000 of the cell's 468 valence electrons, and fill 1091.23 of its 1091.23 Å³. An atom's charge is the valence count that the calculation gives it, less the electrons N in its basin. Its radius is that of a sphere of the basin's volume.

The moments are sums of VASP's spin density in soft-edged spheres round the atoms, as large as can be without overlapping (radii Eu 1.54 Å, Lu 1.47 Å). They miss the spin between the spheres, so they can lie below VASP's projected moments.

| Site | Atoms | Fractional position | Valence | N | Charge (e) | Volume (Å³) | Radius (Å) | Moment in a sphere (μB) |
| --- | --- | --- | --- | --- | --- | --- | --- | --- |
| Eu1 | 2 | 0.250 0.787 0.074 | 17 | 16.463 | +0.537 | 33.57 | 2.00 | +7.13, +7.13 |
| Eu2 | 2 | 0.250 0.107 0.715 | 17 | 17.129 | -0.129 | 46.21 | 2.23 | +7.24, +7.24 |
| Eu3 | 2 | 0.250 0.648 0.796 | 17 | 16.876 | +0.124 | 42.07 | 2.16 | +7.21, +7.21 |
| Eu4 | 2 | 0.250 0.565 0.634 | 17 | 16.911 | +0.089 | 42.48 | 2.16 | +7.24, +7.24 |
| Eu5 | 2 | 0.250 0.728 0.957 | 17 | 16.475 | +0.525 | 33.83 | 2.01 | +7.13, +7.13 |
| Eu6 | 2 | 0.250 0.010 0.554 | 17 | 16.545 | +0.455 | 35.05 | 2.03 | +7.18, +7.18 |
| Eu7 | 2 | 0.250 0.188 0.877 | 17 | 17.061 | -0.061 | 44.96 | 2.21 | +7.24, +7.24 |
| Eu8 | 2 | 0.250 0.850 0.234 | 17 | 16.517 | +0.483 | 34.63 | 2.02 | +7.18, +7.18 |
| Eu9 | 2 | 0.250 0.324 0.154 | 17 | 17.020 | -0.020 | 44.10 | 2.19 | +7.26, +7.26 |
| Lu1 | 2 | 0.250 0.908 0.446 | 25 | 24.834 | +0.166 | 28.93 | 1.90 | +0.17, +0.17 |
| Lu2 | 2 | 0.250 0.857 0.342 | 25 | 24.833 | +0.167 | 28.91 | 1.90 | +0.17, +0.17 |
| Lu3 | 2 | 0.250 0.381 0.394 | 25 | 25.023 | -0.023 | 28.70 | 1.90 | +0.15, +0.15 |
| Mg1 | 2 | 0.250 0.257 0.015 | 2 | 3.043 | -1.043 | 39.87 | 2.12 | +0.02, +0.02 |
| Mg2 | 2 | 0.250 0.441 0.492 | 2 | 2.530 | -0.530 | 30.20 | 1.93 | +0.05, +0.05 |
| Mg3 | 2 | 0.250 0.343 0.296 | 2 | 2.554 | -0.554 | 30.37 | 1.94 | +0.05, +0.05 |

The density also has 14 maxima away from the nuclei, whose 0.37 electrons a cell belong to no atom here. The largest holds 0.18.

For an error bar the charges were found again in r²SCAN+U with lighter settings: 500 eV, a 2×2×1 mesh, a grid of 80×80×480 points and no rVV10.

```
* Integrated atomic properties
# Integrable properties 1 to 4
# Id   cp   ncp   Name  Z   mult     Volume            Pop             Lap          electrons
  1    1    1      Mg   12  --   2.72835364E+02  1.29209819E+01 -2.96814557E+00  3.07310340E+00
  2    2    2      Mg   12  --   2.04785859E+02  1.28801445E+01  2.88431203E+00  2.54784652E+00
  3    3    3      Mg   12  --   2.03889760E+02  1.25703514E+01  1.60541760E+00  2.52655558E+00
  4    4    1      Mg   12  --   2.72808724E+02  1.29452372E+01 -2.17353715E+00  3.07290035E+00
  5    5    2      Mg   12  --   2.04243094E+02  1.32451586E+01  3.26914320E+00  2.53945959E+00
  6    6    3      Mg   12  --   2.04592278E+02  1.28847272E+01  9.98771037E-01  2.53683285E+00
  7    7    4      Eu   63  --   2.23183466E+02  6.22361641E+01  3.76508288E+00  1.64379992E+01
  8    8    5      Eu   63  --   2.95086416E+02  6.20340950E+01  3.88340758E-01  1.69797976E+01
  9    9    6      Eu   63  --   2.91345859E+02  7.62424095E+01  6.04013491E+00  1.69428237E+01
  10   10   7      Eu   63  --   2.98639014E+02  6.20229909E+01  4.28717508E-01  1.70167841E+01
  11   11   8      Eu   63  --   2.24143000E+02  6.15644448E+01 -1.50776823E+00  1.64435259E+01
  12   12   9      Eu   63  --   2.31310227E+02  6.36447018E+01 -5.88929995E-01  1.64950462E+01
  13   13   10     Eu   63  --   2.95929965E+02  6.54864482E+01 -3.28713547E+00  1.69942181E+01
  14   14   11     Eu   63  --   2.29703405E+02  6.20555972E+01  3.87051531E-01  1.64818581E+01
  15   15   12     Eu   63  --   2.98958828E+02  8.72288514E+01  2.22192677E+00  1.70263121E+01
  16   16   4      Eu   63  --   2.22646501E+02  6.24781674E+01  6.61805987E+00  1.64333964E+01
  17   17   5      Eu   63  --   2.95004735E+02  6.23088502E+01  1.69325045E+00  1.69791226E+01
  18   18   6      Eu   63  --   2.91436668E+02  7.64947868E+01  7.63913446E+00  1.69435994E+01
  19   19   7      Eu   63  --   2.97357936E+02  5.95664377E+01  9.21593608E-01  1.70061559E+01
  20   20   8      Eu   63  --   2.24160335E+02  6.13263921E+01 -9.05782558E-01  1.64436758E+01
  21   21   9      Eu   63  --   2.30591635E+02  6.06464428E+01 -3.00120596E+00  1.64886917E+01
  22   22   10     Eu   63  --   2.96139186E+02  6.54629517E+01 -4.48883624E+00  1.69959995E+01
  23   23   11     Eu   63  --   2.30477429E+02  6.04660733E+01 -2.58979433E+00  1.64887163E+01
  24   24   12     Eu   63  --   2.97071256E+02  6.23560314E+01 -2.27385571E+00  1.70098965E+01
  25   25   13     Lu   71  --   2.01730785E+02  7.18583128E+01  5.04476617E+00  2.49538572E+01
  26   26   14     Lu   71  --   2.02219616E+02  6.65253460E+01  1.09852925E+00  2.49603658E+01
  27   27   15     Lu   71  --   1.91878797E+02  6.97678445E+01  3.18287523E+00  2.49820807E+01
  28   28   13     Lu   71  --   2.01370288E+02  1.17575339E+02 -3.13812060E+00  2.49451582E+01
  29   29   14     Lu   71  --   2.02404533E+02  7.10070714E+01  6.11422854E+00  2.49658298E+01
  30   30   15     Lu   71  --   1.91976058E+02  1.45676568E+02 -1.68764985E+01  2.49838080E+01
  31    --   --    ??   --  --   1.95105182E+00  1.67874131E-02 -1.01642303E+00  1.67787303E-02
  32    --   --    ??   --  --   1.02489656E+00  8.81998590E-03  6.49971149E-01  8.81742629E-03
  33    --   --    ??   --  --   1.51460322E+00  1.30091035E-02 -5.30317758E+00  1.29987671E-02
  34    --   --    ??   --  --   1.08803986E+00  9.34286153E-03 -6.13223480E-02  9.33212601E-03
  35    --   --    ??   --  --   1.47300180E+00  1.26371014E-02  5.46615728E-01  1.26239711E-02
  36    --   --    ??   --  --   1.82578214E+00  1.54669799E-02  7.66264789E-01  1.54728280E-02
  37    --   --    ??   --  --   1.47648168E+00  1.25139406E-02 -9.60627060E-01  1.25186518E-02
  38    --   --    ??   --  --   1.83370078E+00  1.55234553E-02  8.57177250E-01  1.55296300E-02
  39    --   --    ??   --  --   6.02067171E-01  5.13588241E-03  1.42573197E-01  5.13434836E-03
  40    --   --    ??   --  --   1.45863515E+00  1.23484340E-02  2.85021684E+00  1.23585846E-02
  41    --   --    ??   --  --   1.17919979E+00  9.99502294E-03  1.18417124E+00  1.00037429E-02
  42    --   --    ??   --  --   1.51792935E+00  1.28575801E-02 -1.51703230E+00  1.28627198E-02
  43    --   --    ??   --  --   1.06556824E+00  9.02621126E-03  7.60332097E-01  9.03443431E-03
  44    --   --    ??   --  --   1.06556824E+00  9.02621126E-03  7.60332096E-01  9.03443431E-03
  45    --   --    ??   --  --   1.23027030E+00  1.04051289E-02 -3.18300182E-01  1.04028547E-02
  46    --   --    ??   --  --   1.13011544E-01  9.62994329E-04 -7.16356258E-01  9.63748580E-04
  47    --   --    ??   --  --   1.15269604E+00  9.74608439E-03 -3.95370558E-01  9.74395675E-03
  48    --   --    ??   --  --   1.07994636E+00  9.10816013E-03 -6.50463621E-01  9.10688500E-03
  49    --   --    ??   --  --   1.58128692E+00  1.33511224E-02  1.51458391E-01  1.33559971E-02
  50    --   --    ??   --  --   2.53855530E-01  2.14619798E-03  6.10835576E-02  2.14738186E-03
  51    --   --    ??   --  --   2.53855529E-01  2.14619798E-03  6.10835576E-02  2.14738186E-03
  52    --   --    ??   --  --   2.78694502E-01  2.34647963E-03  1.64641646E+00  2.34795506E-03
  53    --   --    ??   --  --   6.87499956E-01  5.81077170E-03  5.34472212E-01  5.81401272E-03
  54    --   --    ??   --  --   6.87499955E-01  5.81077170E-03  5.34472212E-01  5.81401272E-03
  55    --   --    ??   --  --   8.34180075E-01  6.89599517E-03 -1.57095382E+00  6.91215620E-03
  56    --   --    ??   --  --   8.38214201E-01  6.92974933E-03 -3.90706224E+00  6.94688608E-03
  57    --   --    ??   --  --   7.43804172E-01  6.15780971E-03  1.75331647E+00  6.17419776E-03
  58    --   --    ??   --  --   7.43804172E-01  6.15780971E-03  1.75331646E+00  6.17419776E-03
  59    --   --    ??   --  --   9.94450305E-01  8.23018705E-03  1.04148736E+00  8.25116047E-03
  60    --   --    ??   --  --   7.44194124E-01  6.16104398E-03  1.77567233E+00  6.17743913E-03
  61    --   --    ??   --  --   6.09804218E-01  5.03683699E-03 -2.96584276E+00  5.04961753E-03
  62    --   --    ??   --  --   8.40525171E-01  6.94378636E-03 -1.26367505E+00  6.95985833E-03
  63    --   --    ??   --  --   1.01779173E+00  8.36039217E-03 -1.85568147E+00  8.38162372E-03
  64    --   --    ??   --  --   1.02144869E+00  8.39063611E-03 -4.39813440E-01  8.41196626E-03
  65    --   --    ??   --  --   3.36390628E-01  2.77518731E-03 -7.47990384E-01  2.78068123E-03
  66    --   --    ??   --  --   3.40225224E-01  2.80636045E-03 -7.81471842E-01  2.81179712E-03
  67    --   --    ??   --  --   2.49510156E-01  2.04331129E-03 -6.57251379E-01  2.04731975E-03
  68    --   --    ??   --  --   3.85763554E-01  3.15698490E-03 -3.20334358E+00  3.16295240E-03
------------------------------------------------------------------------------------------------
  Sum                            7.36401627E+03  1.79378329E+03 -2.95079516E-11  4.68000004E+02
```

critic2 took 8.6 s, reading the grids included, with 16 threads (AMD EPYC).

The error bar is the size of the change in each element's mean. It covers the settings, but neither the functional nor the choice of how to divide space.

| Element | First run (e) | Lighter settings (e) | ± |
| --- | --- | --- | --- |
| Eu | +0.222 | +0.244 | 0.022 |
| Lu | +0.103 | +0.035 | 0.068 |
| Mg | -0.709 | -0.716 | 0.007 |

Hirshfeld's rule divides space otherwise. It shares the density at each point among the atoms in proportion to their free, neutral densities, and usually gives smaller charges. Here it was applied to the smooth valence density of the first run.

```
* Integrated atomic properties
# Integrable properties 1 to 4
# Id   cp   ncp   Name  Z   mult     Volume            Pop             Lap          electrons
  1    1    1      Mg   12  --   1.69711478E+02  1.21169304E+01 -6.73453566E-02  2.03685424E+00
  2    2    2      Mg   12  --   1.53401373E+02  1.20494611E+01  5.44010299E-02  2.06521951E+00
  3    3    3      Mg   12  --   1.53400254E+02  1.19359966E+01  5.45714217E-02  2.06599542E+00
  4    4    1      Mg   12  --   1.69711478E+02  1.21964223E+01 -6.72161561E-02  2.03685424E+00
  5    5    2      Mg   12  --   1.53401374E+02  1.20283746E+01  5.00416951E-02  2.06521951E+00
  6    6    3      Mg   12  --   1.53400254E+02  1.19189021E+01  5.08355625E-02  2.06599542E+00
  7    7    4      Eu   63  --   2.78660940E+02  6.09508523E+01  3.19624857E-02  1.69849794E+01
  8    8    5      Eu   63  --   2.97179827E+02  6.23468044E+01 -5.03943378E-03  1.70013658E+01
  9    9    6      Eu   63  --   2.97564110E+02  6.21295244E+01  1.06238691E-02  1.69977601E+01
  10   10   7      Eu   63  --   2.96201703E+02  6.11533385E+01  3.76600305E-02  1.69970952E+01
  11   11   8      Eu   63  --   2.79225787E+02  6.67865239E+01  3.03779791E-02  1.69849300E+01
  12   12   9      Eu   63  --   2.79222753E+02  1.57586640E+02 -9.71917226E-02  1.69863383E+01
  13   13   10     Eu   63  --   2.95925332E+02  7.20957859E+01 -4.90360840E-03  1.69978308E+01
  14   14   11     Eu   63  --   2.78969838E+02  1.65616486E+02 -1.08919828E-01  1.69853740E+01
  15   15   12     Eu   63  --   2.94155590E+02  6.09081568E+01  3.87025859E-02  1.69943813E+01
  16   16   4      Eu   63  --   2.78660940E+02  6.11664823E+01  3.09292259E-02  1.69849795E+01
  17   17   5      Eu   63  --   2.97179827E+02  6.28944841E+01 -6.58213767E-03  1.70013658E+01
  18   18   6      Eu   63  --   2.97564110E+02  6.21403599E+01  1.04879011E-02  1.69977601E+01
  19   19   7      Eu   63  --   2.96201702E+02  6.32993922E+01  3.67883081E-02  1.69970952E+01
  20   20   8      Eu   63  --   2.79225787E+02  6.83135547E+01  2.70319557E-02  1.69849299E+01
  21   21   9      Eu   63  --   2.79222753E+02  6.21600092E+01  1.04725711E-01  1.69863385E+01
  22   22   10     Eu   63  --   2.95925332E+02  7.23908159E+01 -5.68797858E-03  1.69978308E+01
  23   23   11     Eu   63  --   2.78969838E+02  6.20545473E+01  1.10997794E-01  1.69853741E+01
  24   24   12     Eu   63  --   2.94155589E+02  6.21557904E+01  3.97468531E-02  1.69943814E+01
  25   25   13     Lu   71  --   2.06686096E+02  7.02070074E+01 -4.43643037E-02  2.49461570E+01
  26   26   14     Lu   71  --   2.06682088E+02  7.00114008E+01 -4.14231318E-02  2.49457779E+01
  27   27   15     Lu   71  --   1.95020966E+02  1.13710365E+02 -1.57619844E-01  2.50099406E+01
  28   28   13     Lu   71  --   2.06686096E+02  6.96159419E+01 -5.35268819E-02  2.49461569E+01
  29   29   14     Lu   71  --   2.06682088E+02  6.94161365E+01 -5.23231874E-02  2.49457777E+01
  30   30   15     Lu   71  --   1.95020966E+02  7.24708305E+01 -7.74084305E-03  2.50099404E+01
------------------------------------------------------------------------------------------------
  Sum                            7.36401627E+03  1.88382732E+03 -5.55178630E-09  4.67999999E+02
```

critic2 took 23.5 s, reading the grids included, with 16 threads (AMD EPYC).

| Element | Valence | Mean N | Hirshfeld charge (e) | Bader charge (e) |
| --- | --- | --- | --- | --- |
| Eu | 17 | 16.992 | +0.008 | +0.222 |
| Lu | 25 | 24.967 | +0.033 | +0.103 |
| Mg | 2 | 2.056 | -0.056 | -0.709 |

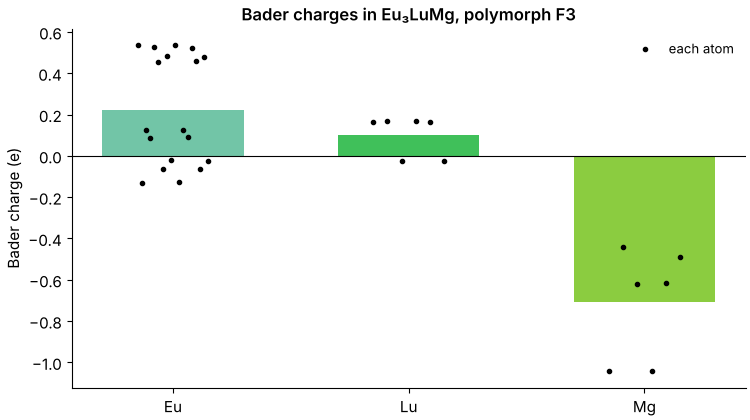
The Bader charge of each atom (dots) and each element's mean (bars).

Neighbours are pairs with no third atom in the sphere that they span, and within 1.2 times either atom's nearest distance, with each distance scaled by the two covalent radii. A contact with under a fifth of the density of the densest one between the same elements is left out, as is one whose line dips twice. Along each pair's straight line the density of all electrons was interpolated, and its least value found. That lies close to the bond critical point of an unbent bond. It is low where closed shells touch, and higher where electrons are shared. Its place divides the distance into two radii.

| Pair | Distance (Å) | In the cell | Least density (e/Å³) | First radius (Å) | Second radius (Å) |
| --- | --- | --- | --- | --- | --- |
| Lu2–Lu3 | 3.369 | 6 | 0.118 | 1.70 | 1.67 |
| Lu1–Lu3 | 3.370 | 4 | 0.117 | 1.69 | 1.69 |
| Lu1–Lu3 | 3.371 | 2 | 0.119 | 1.72 | 1.65 |
| Lu1–Lu3 | 3.384 | 2 | 0.116 | 1.69 | 1.69 |
| Lu2–Lu3 | 3.384 | 2 | 0.116 | 1.69 | 1.69 |
| Lu3–Lu3 | 3.490 | 2 | 0.136 | 1.75 | 1.75 |
| Lu1–Lu1 | 3.499 | 2 | 0.118 | 1.75 | 1.75 |
| Lu2–Lu2 | 3.500 | 2 | 0.117 | 1.75 | 1.75 |
| Lu1–Lu2 | 3.523 | 2 | 0.127 | 1.76 | 1.76 |
| Lu1–Mg2 | 3.242 | 2 | 0.125 | 1.82 | 1.43 |
| Lu2–Mg3 | 3.242 | 2 | 0.124 | 1.82 | 1.43 |
| Lu1–Mg2 | 3.267 | 4 | 0.111 | 1.80 | 1.47 |
| Lu2–Mg3 | 3.267 | 4 | 0.112 | 1.80 | 1.47 |
| Lu1–Mg2 | 3.335 | 2 | 0.096 | 1.80 | 1.53 |
| Lu2–Mg3 | 3.336 | 2 | 0.096 | 1.80 | 1.53 |
| Lu3–Mg2 | 3.348 | 2 | 0.120 | 1.87 | 1.47 |
| Lu3–Mg3 | 3.348 | 2 | 0.120 | 1.87 | 1.47 |
| Eu6–Mg2 | 3.396 | 2 | 0.088 | 1.80 | 1.60 |
| Eu8–Mg3 | 3.396 | 2 | 0.089 | 1.80 | 1.60 |
| Eu1–Mg1 | 3.415 | 4 | 0.084 | 1.78 | 1.64 |
| Eu5–Mg1 | 3.416 | 4 | 0.084 | 1.78 | 1.64 |
| Eu1–Mg1 | 3.504 | 4 | 0.082 | 1.79 | 1.72 |
| Eu5–Mg1 | 3.504 | 2 | 0.083 | 1.79 | 1.72 |
| Eu5–Mg1 | 3.506 | 2 | 0.083 | 1.79 | 1.72 |
| Eu8–Mg3 | 3.508 | 4 | 0.082 | 1.82 | 1.68 |
| Eu6–Mg2 | 3.509 | 4 | 0.081 | 1.82 | 1.68 |
| Eu8–Mg3 | 3.749 | 2 | 0.069 | 1.84 | 1.91 |
| Eu6–Mg2 | 3.750 | 2 | 0.069 | 1.84 | 1.91 |
| Eu6–Lu1 | 3.705 | 2 | 0.072 | 1.85 | 1.85 |
| Eu8–Lu2 | 3.705 | 2 | 0.071 | 1.85 | 1.85 |
| Eu6–Eu6 | 3.856 | 2 | 0.055 | 1.93 | 1.93 |
| Eu8–Eu8 | 3.856 | 2 | 0.055 | 1.93 | 1.93 |
| Eu1–Eu9 | 3.896 | 4 | 0.056 | 1.95 | 1.95 |
| Eu5–Eu7 | 3.902 | 4 | 0.056 | 1.95 | 1.95 |
| Eu8–Eu9 | 3.904 | 4 | 0.057 | 1.95 | 1.95 |
| Eu4–Eu6 | 3.907 | 4 | 0.057 | 1.95 | 1.95 |
| Eu2–Eu4 | 3.908 | 4 | 0.058 | 1.95 | 1.95 |
| Eu2–Eu3 | 3.912 | 4 | 0.058 | 1.96 | 1.96 |
| Eu3–Eu7 | 3.914 | 4 | 0.057 | 1.96 | 1.96 |
| Eu8–Eu9 | 3.920 | 2 | 0.062 | 1.96 | 1.96 |
| Eu4–Eu6 | 3.922 | 2 | 0.062 | 1.96 | 1.96 |
| Eu1–Eu9 | 3.964 | 2 | 0.059 | 1.98 | 1.98 |
| Eu2–Eu4 | 3.976 | 2 | 0.060 | 1.99 | 1.99 |
| Eu4–Eu4 | 3.976 | 2 | 0.058 | 1.99 | 1.99 |
| Eu9–Eu9 | 3.976 | 2 | 0.060 | 1.99 | 1.99 |
| Eu5–Eu7 | 3.980 | 2 | 0.057 | 1.99 | 1.99 |
| Eu5–Eu7 | 3.981 | 2 | 0.057 | 1.99 | 1.99 |
| Eu1–Eu9 | 3.983 | 2 | 0.058 | 1.99 | 1.99 |
| Eu2–Eu3 | 3.989 | 2 | 0.059 | 1.99 | 1.99 |
| Eu1–Eu5 | 3.991 | 2 | 0.052 | 2.00 | 2.00 |
| Eu2–Eu3 | 3.991 | 2 | 0.058 | 2.00 | 2.00 |
| Eu3–Eu7 | 3.991 | 4 | 0.058 | 2.00 | 2.00 |
| Eu1–Eu1 | 3.995 | 2 | 0.055 | 2.00 | 2.00 |
| Eu2–Eu2 | 3.996 | 2 | 0.058 | 2.00 | 2.00 |
| Eu2–Eu4 | 3.996 | 2 | 0.059 | 2.00 | 2.00 |
| Eu5–Eu5 | 3.997 | 2 | 0.055 | 2.00 | 2.00 |
| Eu3–Eu3 | 3.998 | 4 | 0.056 | 2.00 | 2.00 |
| Eu7–Eu7 | 3.998 | 4 | 0.060 | 2.00 | 2.00 |
| Eu5–Eu5 | 3.999 | 2 | 0.055 | 2.00 | 2.00 |
| Eu2–Eu2 | 4.000 | 2 | 0.058 | 2.00 | 2.00 |
| Eu1–Eu1 | 4.001 | 2 | 0.055 | 2.00 | 2.00 |
| Eu4–Eu4 | 4.020 | 2 | 0.058 | 2.01 | 2.01 |
| Eu9–Eu9 | 4.020 | 2 | 0.061 | 2.01 | 2.01 |
| Eu8–Eu9 | 4.043 | 2 | 0.055 | 2.02 | 2.02 |
| Eu4–Eu6 | 4.045 | 2 | 0.054 | 2.02 | 2.02 |
| Eu6–Eu6 | 4.144 | 2 | 0.054 | 2.07 | 2.07 |
| Eu8–Eu8 | 4.144 | 2 | 0.053 | 2.07 | 2.07 |

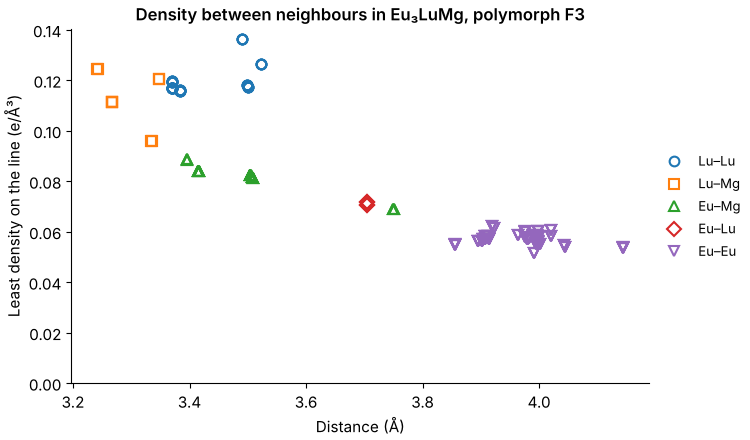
The least electron density on the straight line between each pair of neighbours, against their distance.

This is the density in e/Å³ along the densest contact of each pair of elements, against the share of the way from the first atom to the second.

| Share | Lu–Lu, 3.49 Å | Lu–Mg, 3.24 Å | Eu–Mg, 3.40 Å | Eu–Lu, 3.70 Å | Eu–Eu, 3.92 Å |
| --- | --- | --- | --- | --- | --- |
| 0.15 | 9.61 | 12.5 | 9.62 | 6.85 | 5.61 |
| 0.20 | 3.33 | 4.44 | 3.52 | 2.67 | 2.19 |
| 0.25 | 1.19 | 1.7 | 1.6 | 1.1 | 0.845 |
| 0.30 | 0.457 | 0.663 | 0.693 | 0.443 | 0.327 |
| 0.35 | 0.224 | 0.298 | 0.308 | 0.192 | 0.144 |
| 0.40 | 0.158 | 0.174 | 0.158 | 0.105 | 0.0843 |
| 0.45 | 0.14 | 0.137 | 0.105 | 0.078 | 0.0662 |
| 0.50 | 0.136 | 0.127 | 0.0901 | 0.0719 | 0.0624 |
| 0.55 | 0.14 | 0.125 | 0.089 | 0.0756 | 0.066 |
| 0.60 | 0.158 | 0.125 | 0.0924 | 0.091 | 0.0836 |
| 0.65 | 0.224 | 0.129 | 0.0984 | 0.14 | 0.142 |
| 0.70 | 0.457 | 0.147 | 0.115 | 0.31 | 0.323 |
| 0.75 | 1.19 | 0.256 | 0.196 | 0.862 | 0.84 |
| 0.80 | 3.33 | 0.807 | 0.619 | 2.6 | 2.18 |
| 0.85 | 9.61 | 3.43 | 2.77 | 7.79 | 5.61 |

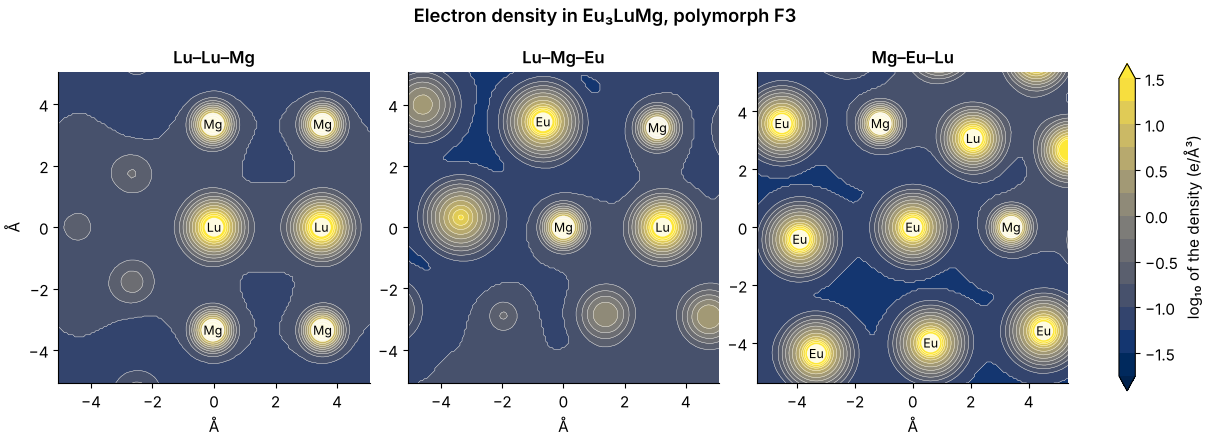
The density of all electrons in planes through Lu–Lu–Mg, Lu–Mg–Eu and Mg–Eu–Lu, with contours a quarter of a decade apart. Atoms within 0.35 Å of a plane are labelled.

The electron localisation function, ELF, is near 1 where electrons pair, 0.5 in a uniform gas, and near 0 between closed shells. It was found from the smooth valence orbitals, as the mean of the two spins', on a grid of 36×36×210 points, so it is only qualitative near a nucleus, and means nothing inside the cores. These are its values along the same lines.

| Share | Lu–Lu | Lu–Mg | Eu–Mg | Eu–Lu | Eu–Eu |
| --- | --- | --- | --- | --- | --- |
| 0.25 | 0.44 | 0.51 | 0.74 | 0.70 | 0.66 |
| 0.30 | 0.23 | 0.32 | 0.59 | 0.48 | 0.43 |
| 0.35 | 0.12 | 0.15 | 0.31 | 0.18 | 0.17 |
| 0.40 | 0.15 | 0.10 | 0.12 | 0.08 | 0.09 |
| 0.45 | 0.31 | 0.18 | 0.09 | 0.09 | 0.12 |
| 0.50 | 0.40 | 0.39 | 0.18 | 0.12 | 0.15 |
| 0.55 | 0.31 | 0.56 | 0.37 | 0.12 | 0.12 |
| 0.60 | 0.15 | 0.64 | 0.52 | 0.08 | 0.08 |
| 0.65 | 0.12 | 0.64 | 0.56 | 0.07 | 0.15 |
| 0.70 | 0.23 | 0.57 | 0.51 | 0.19 | 0.41 |
| 0.75 | 0.44 | 0.41 | 0.38 | 0.42 | 0.66 |

| Pair | Mean ELF where the density is least |
| --- | --- |
| Lu–Lu | 0.23 |
| Lu–Mg | 0.49 |
| Eu–Mg | 0.25 |
| Eu–Lu | 0.12 |
| Eu–Eu | 0.15 |

Only the outer shell of Mg counts in this ELF, which raises it beside that element even where a bond is ionic. A high value there doesn't show covalent bonding.

Its maxima above 0.6 that lie over 0.45 Å from every nucleus mark bonding pairs, lone pairs, or the closed outer shell of an anion or a cation. One this close to a heavy atom can lie inside its core. In a void with almost no density the function is unreliable. This is the highest beside each site.

| Nearest site | ELF | Fractional position | Distance (Å) | Next nearest | Its distance (Å) |
| --- | --- | --- | --- | --- | --- |
| Lu3 | 0.81 | 0.000 0.694 0.395 | 2.27 | Lu3 | 2.30 |
| Eu5 | 0.80 | 0.750 0.250 0.976 | 0.66 | Mg1 | 3.08 |
| Eu4 | 0.80 | 0.250 0.611 0.652 | 0.66 | Eu2 | 3.42 |
| Eu8 | 0.79 | 0.250 0.750 0.243 | 0.67 | Mg3 | 3.09 |
| Eu7 | 0.79 | 0.750 0.667 0.857 | 0.67 | Eu3 | 3.48 |
| Eu6 | 0.79 | 0.861 0.556 0.548 | 0.66 | Mg2 | 2.92 |
| Eu9 | 0.79 | 0.139 0.278 0.152 | 0.67 | Eu9 | 3.37 |
| Eu3 | 0.79 | 0.750 0.139 0.776 | 0.66 | Eu2 | 3.48 |
| Eu1 | 0.79 | 0.250 0.889 0.067 | 0.66 | Mg1 | 2.87 |
| Eu2 | 0.79 | 0.667 0.694 0.714 | 0.68 | Eu2 | 3.31 |
| Mg1 | 0.77 | 0.250 0.306 0.071 | 1.92 | Eu1 | 2.77 |
| Mg2 | 0.76 | 0.750 0.917 0.457 | 1.37 | Lu1 | 2.19 |
| Mg3 | 0.76 | 0.250 0.472 0.329 | 1.29 | Lu2 | 2.23 |
| Lu1 | 0.66 | 0.861 0.361 0.395 | 2.02 | Lu3 | 2.10 |
| Lu2 | 0.64 | 0.500 0.167 0.348 | 2.26 | Lu2 | 2.32 |

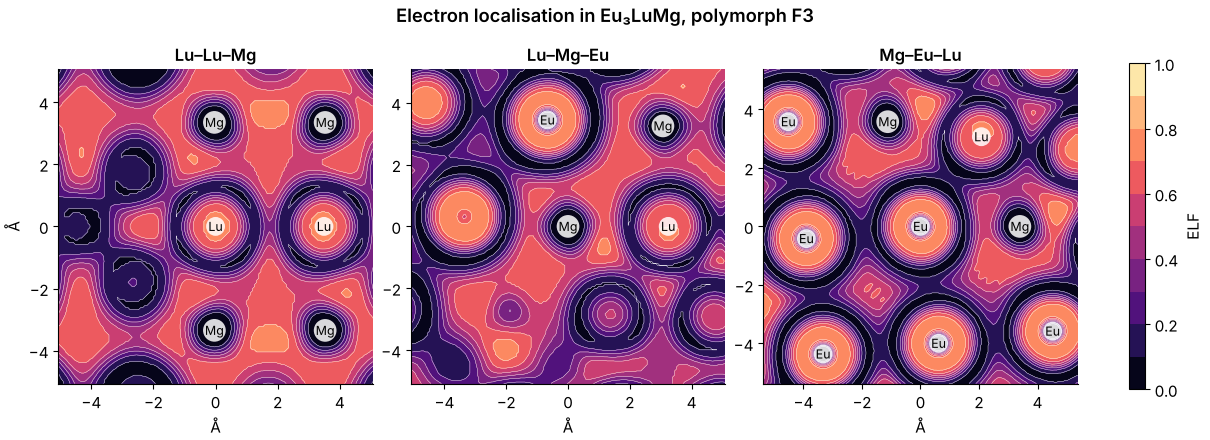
The electron localisation function of the valence electrons in planes through Lu–Lu–Mg, Lu–Mg–Eu and Mg–Eu–Lu. Atoms within 0.35 Å of a plane are labelled, and values inside their cores mean nothing. Any specks or ragged edges where the density is low are numerical noise.

VASP averages an electron's electrostatic energy in the smooth density over a small sphere round each nucleus. Between atoms of one element, a lower energy tends to bind the core electrons more tightly. It isn't a core level, which also feels exchange and correlation, and the true shape of the atom's own shells inside its sphere. So calculated core levels can split by more or less. These are VASP's values in eV, with the atoms in order of atomic number.

```
 average (electrostatic) potential at core
       1 -41.1673       2 -40.8803       3 -40.8755       4 -41.1673       5 -40.8803
       6 -40.8755       7 -92.6048       8 -92.7366       9 -92.7137      10 -92.7253
      11 -92.6145      12 -92.6134      13 -92.7387      14 -92.6121      15 -92.7504
      16 -92.6048      17 -92.7366      18 -92.7137      19 -92.7253      20 -92.6145
      21 -92.6134      22 -92.7387      23 -92.6121      24 -92.7504      25 -39.9591
      26 -39.9609      27 -39.7423      28 -39.9592      29 -39.9610      30 -39.7423
```

| Site | Energy at the core (eV) | Below the element's mean (eV) | Madelung potential of the Bader charges (V) |
| --- | --- | --- | --- |
| Eu1 | -92.605 | -0.07 | -5.32 |
| Eu2 | -92.737 | +0.06 | +3.31 |
| Eu3 | -92.714 | +0.03 | +1.15 |
| Eu4 | -92.725 | +0.05 | +3.31 |
| Eu5 | -92.615 | -0.06 | -6.00 |
| Eu6 | -92.613 | -0.07 | -0.85 |
| Eu7 | -92.739 | +0.06 | +1.43 |
| Eu8 | -92.612 | -0.07 | -2.43 |
| Eu9 | -92.750 | +0.07 | +2.48 |
| Lu1 | -39.959 | +0.07 | -4.25 |
| Lu2 | -39.961 | +0.07 | -4.81 |
| Lu3 | -39.742 | -0.15 | -3.25 |
| Mg1 | -41.167 | +0.19 | +3.46 |
| Mg2 | -40.880 | -0.09 | +2.28 |
| Mg3 | -40.876 | -0.10 | +1.51 |

The Madelung potentials are Ewald sums over point charges at the other nuclei. A higher one binds electrons more tightly, but it leaves out the atom's own charge and the shapes of its neighbours, so it need not follow small shifts. Their energy, E = ½ Σ qV, is -0.49 eV per atom with the Bader charges.

Maxima of the density away from the nuclei hold 0.012 electrons per atom, which are counted for no atom.
